# The electronic structure of K7Na7Tl7Ag7Hg8O18, state by state (part 1 of 2)

The nominal charges in K7Na7Tl7Ag7Hg8O18 are K +1, Na +1, Tl +1, Ag +1, Hg +1 and O -2. A search with a learned interatomic potential found its low states, of which a few were chosen to stand for the rest. The states were relaxed in DFT (VASP 6.6.1, r²SCAN+rVV10, PAW, a cutoff of 600 eV, no spin-orbit coupling and no U), keeping their symmetry. They were picked by the potential's energies, as the lowest states of the close polymorphs and of some unlike ones, with samples of the orderings, so some low states are left out. The relaxations used a coarser k-mesh than the final energies and bands. A structure is given by its space group, its conventional cell in Å and degrees, and one atom of each site, with its Wyckoff position and fractional coordinates. Wave vectors and meshes refer to the primitive cell that was calculated, which isn't always the one printed. An atom's neighbours are those within 1.2 times the distance of its nearest, with each distance scaled by the two atoms' covalent radii, and any within the sum of those radii.

F1-1, one ordering of polymorph F1, has 54 atoms in the cell that was calculated.
Its relaxation, from the learned potential's structure, with the volume in Å³/atom, the pressure in GPa, the largest force in eV/Å and the energy in meV/atom above the last step's:
18.978 +0.55 0.303 +1.54
18.601 +1.34 0.316 +2.41
18.975 -0.03 0.079 +0.12
18.969 +0.01 0.061 +0.06
18.976 +0.03 0.022 0.00
Relaxed:
P1; a 8.854, b 10.853, c 11.428, α 70.9, β 82.3, γ 82.7
K 0.294 0.716 0.336
K 0.196 0.560 0.159
K 0.341 0.124 0.653
K 0.287 0.133 0.011
K 0.728 0.160 0.498
K 0.562 0.880 0.118
K 0.070 0.052 0.338
Na 0.748 0.096 0.151
Na 0.930 0.142 0.903
Na 0.203 0.281 0.389
Na 0.742 0.940 0.865
Na 0.885 0.708 0.033
Na 0.170 0.675 0.836
Na 0.278 0.435 0.624
Tl 0.440 0.296 0.159
Tl 0.958 0.291 0.624
Tl 0.496 0.414 0.393
Tl 0.942 0.363 0.161
Tl 0.407 0.837 0.890
Tl 0.477 0.005 0.381
Tl 0.586 0.238 0.791
Ag 0.772 0.511 0.297
Ag 0.585 0.521 0.107
Ag 0.503 0.512 0.770
Ag 0.385 0.795 0.566
Ag 0.830 0.510 0.685
Ag 0.691 0.365 0.943
Ag 0.998 0.528 0.454
Hg 0.065 0.892 0.073
Hg 0.016 0.966 0.676
Hg 0.745 0.634 0.850
Hg 0.680 0.847 0.623
Hg 0.844 0.820 0.322
Hg 0.041 0.714 0.583
Hg 0.630 0.610 0.499
Hg 0.069 0.406 0.873
O 0.282 0.835 0.103
O 0.125 0.272 0.777
O 0.637 0.721 0.992
O 0.510 0.317 0.598
O 0.892 0.255 0.039
O 0.494 0.036 0.863
O 0.035 0.526 0.982
O 0.072 0.132 0.539
O 0.461 0.212 0.380
O 0.937 0.669 0.258
O 0.766 0.986 0.360
O 0.957 0.809 0.816
O 0.188 0.271 0.194
O 0.303 0.617 0.681
O 0.490 0.086 0.178
O 0.248 0.475 0.407
O 0.848 0.945 0.044
O 0.817 0.139 0.736
K has 2 to 5 O at 2.53–3.10 Å; Na has 3 to 5 O at 2.22–2.60 Å; Tl has 3 O at 2.16–2.53 Å; Ag has 0 to 2 O at 2.10–2.35 Å; Hg has 0 to 2 O at 1.98–3.42 Å (uncounted ones from 2.57); Tl–Ag contacts of 2.69–2.75 Å; Ag–Ag contacts of 2.71 Å; Ag–Hg contacts of 2.63 Å.
By those neighbours, the K polyhedra share corners, edges and faces with one another and form a three-dimensional network; the Na polyhedra share corners, edges and faces with one another and form chains; the Tl polyhedra share corners and edges with one another and form isolated groups; the Ag polyhedra share corners with one another and form isolated groups; the Hg polyhedra share corners with one another and form isolated groups. All the bonds between cations and anions together form isolated groups and a three-dimensional network.

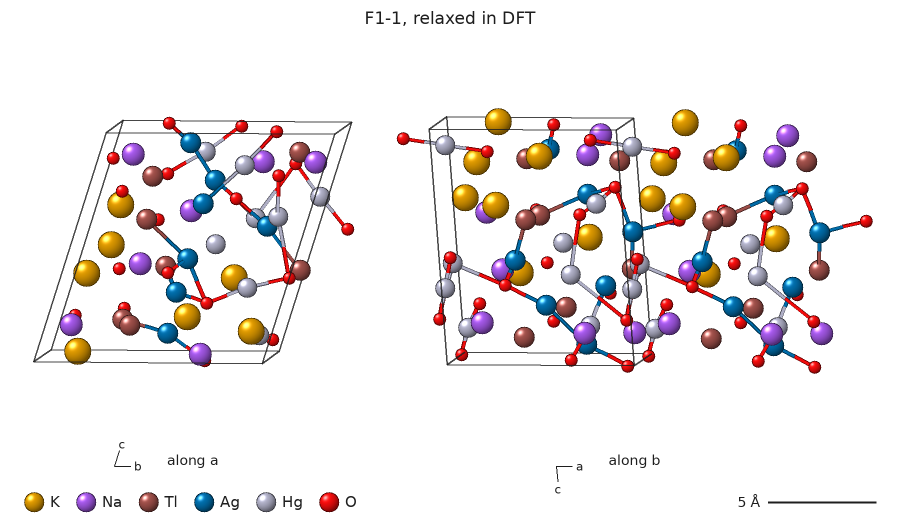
F1-1, relaxed in DFT, seen along a (left) and along b (right), with its conventional cell outlined. The bonds of K, Na and Tl to oxygen are left out.

Volume 18.98 Å³/atom. Energy 0.0 meV/atom above DFT's lowest, where the learned potential had 0.0 above its own lowest of these.
On the final k-mesh, 3×3×2, the largest force is 0.023 eV/Å.
The gap is 0.93 eV, and the smallest direct one 0.99 eV.
The valence top lies at k = (-0.333, 0.333, 0.500) in the calculated cell's axes, and is 46% O p, 15% Ag d, 13% Tl s, 7% Tl p and 5% Hg s. Its inverse masses along x, y and z are 0.45, 0.41 and 0.30 per electron mass.
The conduction bottom lies at k = (0.333, 0.000, 0.000) in the calculated cell's axes, and is 29% O p, 15% Hg p, 11% Tl s, 10% Ag d and 8% Hg d. Its inverse masses along x, y and z are 0.12, 1.67 and 0.15 per electron mass.
The relaxation and the bands in r²SCAN+rVV10 took 16589 s on 16 CPU cores (AMD EPYC).
In our DFT code, on that code's own k-mesh, r²SCAN without rVV10 gives a gap of 0.90 eV and the hybrid with 13.2% exact exchange 1.45 eV. That share is 1/ε∞, with ε∞ = 7.55 from r²SCAN's linear response for this state. Adding the shift gives 1.49 eV.
The bands nearest the valence top, in eV from it:
Γ: -1.11 -1.04 -1.01 -0.93 -0.76 -0.49 -0.31 -0.19 1.00 1.21 1.40 1.54 1.93 2.08 2.14 2.29
X: -1.11 -1.05 -0.97 -0.90 -0.74 -0.60 -0.36 -0.15 1.16 1.34 1.40 1.66 1.84 1.87 2.12 2.26
Y: -1.14 -1.06 -1.00 -0.86 -0.79 -0.63 -0.27 -0.12 0.90 1.13 1.48 1.70 1.97 2.06 2.14 2.46
Z: -1.09 -1.02 -0.99 -0.93 -0.76 -0.71 -0.33 -0.15 0.97 1.29 1.44 1.56 1.76 1.98 2.06 2.19
R: -1.15 -1.06 -1.00 -0.92 -0.79 -0.63 -0.34 0.01 1.19 1.36 1.47 1.56 1.80 2.04 2.22 2.30
T: -1.13 -1.06 -0.99 -0.94 -0.83 -0.76 -0.34 0.01 0.96 1.16 1.43 1.53 1.95 2.10 2.21 2.36
U: -1.10 -1.05 -0.94 -0.88 -0.73 -0.59 -0.37 -0.07 1.09 1.32 1.47 1.48 1.74 1.98 2.09 2.29
V: -1.10 -1.06 -1.00 -0.85 -0.75 -0.72 -0.33 -0.01 1.18 1.30 1.36 1.70 1.92 1.96 2.17 2.23
0.2 of the way from Γ to X: -1.11 -1.05 -0.99 -0.93 -0.76 -0.50 -0.32 -0.19 1.03 1.22 1.38 1.56 1.92 2.06 2.13 2.26
0.4 of the way from Γ to X: -1.12 -1.06 -0.98 -0.92 -0.75 -0.53 -0.34 -0.18 1.10 1.24 1.35 1.59 1.91 2.01 2.11 2.26
0.6 of the way from Γ to X: -1.12 -1.06 -0.97 -0.91 -0.74 -0.57 -0.35 -0.17 1.17 1.26 1.36 1.61 1.88 1.94 2.11 2.27
0.8 of the way from Γ to X: -1.11 -1.06 -0.97 -0.90 -0.74 -0.59 -0.35 -0.15 1.17 1.31 1.39 1.64 1.85 1.89 2.12 2.27
0.2 of the way from Y to Γ: -1.13 -1.06 -1.00 -0.88 -0.79 -0.62 -0.27 -0.11 0.91 1.12 1.48 1.71 1.94 2.04 2.11 2.45
0.4 of the way from Y to Γ: -1.09 -1.06 -0.99 -0.91 -0.80 -0.60 -0.28 -0.10 0.94 1.10 1.48 1.69 1.88 2.04 2.10 2.42
0.6 of the way from Y to Γ: -1.10 -1.05 -0.98 -0.93 -0.80 -0.57 -0.29 -0.11 0.98 1.12 1.47 1.63 1.86 2.05 2.14 2.36
0.8 of the way from Y to Γ: -1.11 -1.04 -1.00 -0.93 -0.78 -0.52 -0.31 -0.16 0.99 1.17 1.44 1.57 1.88 2.08 2.17 2.27
0.2 of the way from Γ to Z: -1.11 -1.04 -1.01 -0.93 -0.76 -0.51 -0.32 -0.19 1.00 1.22 1.41 1.54 1.93 2.05 2.12 2.26
0.4 of the way from Γ to Z: -1.11 -1.03 -1.00 -0.93 -0.75 -0.57 -0.32 -0.18 1.00 1.24 1.42 1.54 1.90 2.01 2.10 2.21
0.6 of the way from Γ to Z: -1.10 -1.03 -0.99 -0.93 -0.74 -0.65 -0.33 -0.17 0.99 1.27 1.43 1.55 1.82 2.01 2.08 2.18
0.8 of the way from Γ to Z: -1.09 -1.03 -0.99 -0.93 -0.74 -0.71 -0.33 -0.16 0.98 1.29 1.44 1.55 1.77 1.99 2.07 2.19
0.2 of the way from R to Γ: -1.12 -1.06 -1.01 -0.91 -0.80 -0.62 -0.33 0.01 1.19 1.32 1.43 1.57 1.84 2.00 2.20 2.29
0.4 of the way from R to Γ: -1.09 -1.05 -1.01 -0.89 -0.81 -0.60 -0.31 -0.02 1.17 1.21 1.44 1.59 1.87 1.94 2.17 2.27
0.6 of the way from R to Γ: -1.10 -1.04 -1.01 -0.89 -0.80 -0.56 -0.30 -0.08 1.11 1.15 1.49 1.59 1.86 1.94 2.16 2.24
0.8 of the way from R to Γ: -1.10 -1.05 -1.01 -0.92 -0.78 -0.51 -0.31 -0.15 1.04 1.16 1.47 1.55 1.89 2.05 2.12 2.26
0.2 of the way from Γ to T: -1.10 -1.04 -1.01 -0.93 -0.78 -0.52 -0.32 -0.15 0.99 1.19 1.43 1.57 1.91 2.06 2.14 2.25
0.4 of the way from Γ to T: -1.10 -1.04 -1.00 -0.93 -0.80 -0.60 -0.32 -0.08 0.98 1.16 1.46 1.62 1.89 1.97 2.15 2.25
0.6 of the way from Γ to T: -1.12 -1.04 -0.99 -0.94 -0.80 -0.69 -0.32 -0.02 0.96 1.16 1.45 1.60 1.91 2.01 2.10 2.35
0.8 of the way from Γ to T: -1.12 -1.06 -0.99 -0.94 -0.81 -0.75 -0.33 0.00 0.96 1.17 1.42 1.55 1.95 2.08 2.14 2.38
0.2 of the way from U to Γ: -1.09 -1.05 -0.94 -0.88 -0.73 -0.59 -0.37 -0.09 1.10 1.32 1.44 1.50 1.74 1.97 2.09 2.25
0.4 of the way from U to Γ: -1.09 -1.06 -0.96 -0.89 -0.73 -0.57 -0.35 -0.13 1.12 1.28 1.40 1.56 1.76 1.96 2.09 2.18
0.6 of the way from U to Γ: -1.09 -1.07 -0.97 -0.91 -0.75 -0.54 -0.33 -0.17 1.09 1.25 1.38 1.57 1.85 1.98 2.11 2.14
0.8 of the way from U to Γ: -1.10 -1.06 -0.99 -0.93 -0.76 -0.50 -0.32 -0.19 1.03 1.22 1.39 1.55 1.92 2.03 2.12 2.21
0.2 of the way from Γ to V: -1.12 -1.05 -0.99 -0.92 -0.78 -0.52 -0.31 -0.16 1.03 1.15 1.47 1.55 1.87 2.09 2.15 2.28
0.4 of the way from Γ to V: -1.12 -1.05 -0.97 -0.91 -0.79 -0.59 -0.31 -0.10 1.09 1.14 1.48 1.61 1.87 1.99 2.19 2.29
0.6 of the way from Γ to V: -1.11 -1.05 -0.98 -0.88 -0.80 -0.64 -0.32 -0.05 1.14 1.21 1.40 1.73 1.84 1.95 2.17 2.31
0.8 of the way from Γ to V: -1.10 -1.06 -0.99 -0.85 -0.77 -0.69 -0.33 -0.02 1.18 1.30 1.34 1.72 1.89 1.95 2.15 2.28
The density of states per eV and atom, smeared by 0.1 eV, against the energy in eV from the valence top. An orbital's share counts only what lies in the atoms' spheres. Energies with no states are left out. Columns: total, O p, K d, Ag d, Hg d, Tl s.
-8.0: 0.41 0.05 0.00 0.00 0.28 0.00
-7.8: 0.63 0.06 0.00 0.00 0.45 0.01
-7.6: 0.60 0.03 0.00 0.01 0.45 0.01
-7.4: 0.96 0.04 0.00 0.02 0.73 0.01
-7.2: 1.22 0.03 0.00 0.03 0.93 0.02
-7.0: 1.08 0.02 0.00 0.03 0.83 0.02
-6.8: 1.04 0.02 0.00 0.02 0.81 0.02
-6.6: 0.85 0.02 0.00 0.02 0.62 0.04
-6.4: 0.75 0.02 0.00 0.02 0.52 0.04
-6.2: 0.41 0.03 0.00 0.02 0.19 0.06
-6.0: 0.24 0.03 0.00 0.02 0.04 0.06
-5.8: 0.24 0.02 0.00 0.03 0.03 0.05
-5.6: 0.29 0.03 0.00 0.05 0.04 0.05
-5.4: 0.32 0.04 0.00 0.07 0.04 0.03
-5.2: 0.34 0.04 0.00 0.10 0.04 0.02
-5.0: 0.39 0.04 0.00 0.18 0.03 0.01
-4.8: 0.70 0.07 0.00 0.38 0.03 0.01
-4.6: 0.82 0.08 0.00 0.46 0.04 0.01
-4.4: 0.92 0.09 0.00 0.54 0.04 0.01
-4.2: 0.97 0.07 0.00 0.63 0.03 0.01
-4.0: 0.90 0.07 0.00 0.60 0.03 0.01
-3.8: 0.89 0.08 0.00 0.56 0.02 0.01
-3.6: 0.95 0.10 0.00 0.61 0.02 0.01
-3.4: 0.60 0.12 0.00 0.30 0.01 0.00
-3.2: 0.57 0.23 0.00 0.12 0.01 0.01
-3.0: 0.57 0.25 0.00 0.08 0.01 0.00
-2.8: 0.63 0.28 0.00 0.07 0.01 0.00
-2.6: 0.58 0.27 0.00 0.06 0.01 0.00
-2.4: 0.55 0.26 0.00 0.05 0.02 0.00
-2.2: 0.65 0.32 0.00 0.06 0.02 0.00
-2.0: 0.79 0.41 0.00 0.06 0.03 0.01
-1.8: 0.88 0.48 0.00 0.06 0.03 0.01
-1.6: 1.04 0.59 0.01 0.06 0.04 0.01
-1.4: 0.86 0.50 0.01 0.05 0.02 0.01
-1.2: 0.85 0.50 0.00 0.04 0.02 0.01
-1.0: 0.53 0.27 0.00 0.03 0.01 0.01
-0.8: 0.33 0.13 0.00 0.03 0.01 0.02
-0.6: 0.15 0.05 0.00 0.01 0.00 0.01
-0.4: 0.14 0.05 0.00 0.01 0.00 0.01
-0.2: 0.13 0.04 0.00 0.01 0.00 0.01
0.0: 0.11 0.04 0.00 0.01 0.00 0.01
0.2: 0.01 0.00 0.00 0.00 0.00 0.00
0.8: 0.01 0.00 0.00 0.00 0.00 0.00
1.0: 0.10 0.02 0.00 0.01 0.00 0.01
1.2: 0.20 0.03 0.00 0.01 0.01 0.01
1.4: 0.23 0.04 0.00 0.01 0.01 0.01
1.6: 0.18 0.03 0.00 0.01 0.01 0.01
1.8: 0.17 0.03 0.00 0.01 0.01 0.01
2.0: 0.27 0.04 0.00 0.01 0.01 0.01
2.2: 0.25 0.04 0.00 0.01 0.01 0.01
2.4: 0.28 0.05 0.00 0.01 0.01 0.01
2.6: 0.27 0.04 0.00 0.01 0.01 0.01
2.8: 0.26 0.04 0.00 0.01 0.01 0.01
3.0: 0.30 0.04 0.01 0.01 0.01 0.01
3.2: 0.29 0.04 0.01 0.01 0.01 0.01
3.4: 0.27 0.04 0.01 0.01 0.01 0.01
3.6: 0.27 0.03 0.01 0.01 0.01 0.01
3.8: 0.33 0.04 0.01 0.01 0.01 0.01
4.0: 0.28 0.04 0.01 0.01 0.01 0.01
4.2: 0.28 0.03 0.01 0.01 0.01 0.01
4.4: 0.26 0.03 0.01 0.01 0.00 0.01
4.6: 0.31 0.03 0.02 0.01 0.01 0.01
4.8: 0.33 0.03 0.02 0.01 0.00 0.01
5.0: 0.32 0.03 0.02 0.01 0.00 0.01
5.2: 0.33 0.03 0.02 0.01 0.00 0.01
5.4: 0.35 0.03 0.03 0.01 0.01 0.01
5.6: 0.32 0.03 0.03 0.01 0.00 0.01
5.8: 0.35 0.03 0.04 0.01 0.00 0.01
6.0: 0.40 0.03 0.05 0.01 0.00 0.01
6.2: 0.38 0.03 0.05 0.01 0.00 0.01
6.4: 0.37 0.03 0.05 0.00 0.00 0.01
6.6: 0.38 0.03 0.06 0.00 0.00 0.01
6.8: 0.40 0.03 0.07 0.00 0.00 0.01
7.0: 0.41 0.03 0.08 0.00 0.00 0.01
7.2: 0.47 0.03 0.09 0.01 0.00 0.01
7.4: 0.46 0.03 0.10 0.01 0.00 0.01
7.6: 0.50 0.03 0.12 0.01 0.01 0.01
7.8: 0.52 0.03 0.12 0.01 0.01 0.01
8.0: 0.56 0.03 0.14 0.01 0.01 0.01
8.2: 0.52 0.03 0.13 0.01 0.01 0.01
8.4: 0.54 0.03 0.14 0.01 0.01 0.01
8.6: 0.56 0.03 0.15 0.01 0.01 0.01
8.8: 0.56 0.03 0.16 0.01 0.01 0.01
9.0: 0.51 0.03 0.16 0.01 0.00 0.00
9.2: 0.59 0.03 0.19 0.01 0.01 0.01
9.4: 0.60 0.03 0.20 0.01 0.01 0.01
9.6: 0.55 0.03 0.19 0.01 0.01 0.00
9.8: 0.59 0.03 0.19 0.01 0.01 0.00
10.0: 0.55 0.03 0.18 0.01 0.00 0.00
10.2: 0.54 0.02 0.16 0.01 0.01 0.00
10.4: 0.57 0.03 0.16 0.01 0.01 0.00
10.6: 0.54 0.03 0.14 0.01 0.01 0.00
10.8: 0.55 0.03 0.14 0.01 0.01 0.00
11.0: 0.52 0.02 0.13 0.01 0.01 0.00
11.2: 0.45 0.02 0.10 0.00 0.01 0.00

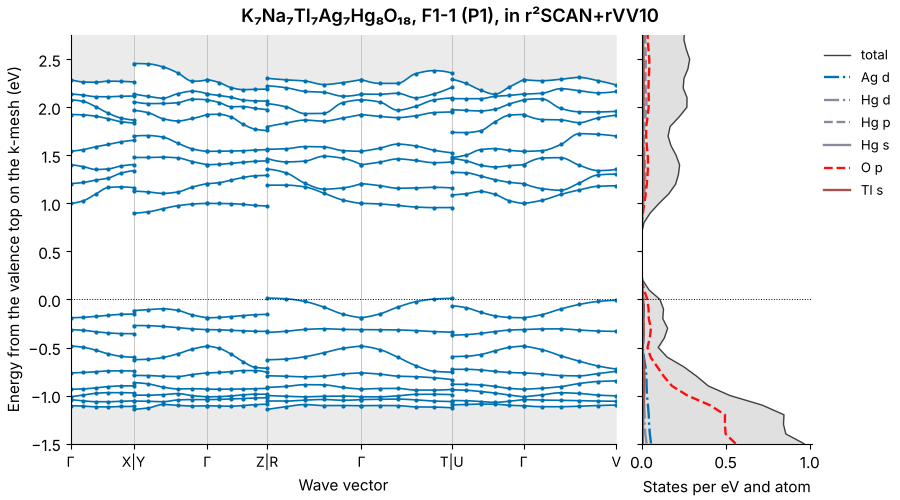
Bands and density of states of F1-1, in its cell of 54 atoms. The gap is 0.93 eV on the k-mesh, which misses an edge, and 0.89 eV along this path. On the mesh the valence top has most weight on O p, and the conduction bottom on O p. Dots are calculated levels and lines join them in order of energy; only 16 bands round the valence top were kept, and any others lie in the grey areas.

F1-12, an ordered state, has 54 atoms in the cell that was calculated.
Its relaxation, from the learned potential's structure, with the volume in Å³/atom, the pressure in GPa, the largest force in eV/Å and the energy in meV/atom above the last step's:
19.004 +0.63 0.391 +2.14
19.386 -0.08 0.381 +3.06
18.995 +0.14 0.125 +0.25
18.962 +0.03 0.130 +0.29
19.017 0.00 0.063 -0.01
18.997 +0.03 0.057 -0.03
18.999 +0.03 0.015 -0.09
18.999 +0.01 0.102 +0.37
19.382 -0.72 0.099 +1.28
19.000 +0.04 0.061 +0.05
19.000 +0.06 0.133 +0.44
19.382 -0.66 0.132 +1.26
18.989 +0.06 0.065 -0.02
18.990 +0.03 0.024 -0.07
18.990 +0.04 0.107 +0.42
19.372 -0.70 0.112 +1.32
19.005 +0.02 0.082 +0.08
18.998 +0.03 0.097 +0.14
18.993 +0.05 0.019 0.00
Relaxed:
P1; a 8.760, b 10.760, c 11.766, α 69.6, β 81.6, γ 83.3
K 0.293 0.717 0.339
K 0.199 0.556 0.152
K 0.338 0.138 0.649
K 0.289 0.125 0.021
K 0.738 0.173 0.485
K 0.579 0.859 0.141
K 0.063 0.040 0.343
Na 0.764 0.077 0.156
Na 0.946 0.133 0.897
Na 0.194 0.280 0.382
Na 0.734 0.945 0.874
Na 0.892 0.712 0.025
Na 0.173 0.682 0.832
Na 0.282 0.444 0.619
Tl 0.447 0.293 0.155
Tl 0.959 0.306 0.619
Tl 0.483 0.419 0.380
Tl 0.946 0.352 0.150
Tl 0.391 0.840 0.910
Tl 0.488 0.006 0.380
Tl 0.586 0.243 0.791
Ag 0.575 0.526 0.076
Ag 0.522 0.522 0.773
Ag 0.407 0.782 0.558
Ag 0.845 0.539 0.668
Ag 0.718 0.367 0.930
Ag 0.976 0.552 0.432
Ag 0.635 0.536 0.521
Hg 0.056 0.884 0.095
Hg 0.762 0.520 0.274
Hg 0.001 0.972 0.673
Hg 0.764 0.647 0.840
Hg 0.628 0.880 0.658
Hg 0.760 0.774 0.441
Hg 0.067 0.730 0.579
Hg 0.079 0.407 0.864
O 0.280 0.841 0.119
O 0.132 0.280 0.766
O 0.637 0.727 0.987
O 0.527 0.344 0.584
O 0.905 0.243 0.031
O 0.485 0.044 0.858
O 0.039 0.523 0.975
O 0.060 0.139 0.535
O 0.458 0.217 0.377
O 0.942 0.652 0.231
O 0.764 0.988 0.365
O 0.948 0.809 0.813
O 0.191 0.266 0.194
O 0.314 0.612 0.689
O 0.499 0.083 0.179
O 0.240 0.472 0.410
O 0.849 0.939 0.041
O 0.816 0.145 0.738
K has 2 to 5 O at 2.48–3.07 Å (uncounted ones from 3.11); Na has 3 to 5 O at 2.20–2.50 Å; Tl has 3 O at 2.15–2.51 Å; Ag has 0 to 2 O at 2.09–2.38 Å; Hg has 0 to 2 O at 1.97–2.64 Å (uncounted ones from 2.57); Tl–Ag contacts of 2.68 Å; Ag–Ag contacts of 2.69–2.71 Å.
By those neighbours, the K polyhedra share corners and edges with one another and form a three-dimensional network; the Na polyhedra share corners, edges and faces with one another and form chains; the Tl polyhedra share corners and edges with one another and form isolated groups; the Ag polyhedra share corners with one another and form isolated groups; the Hg polyhedra share corners with one another and form isolated groups. All the bonds between cations and anions together form isolated groups and a three-dimensional network.

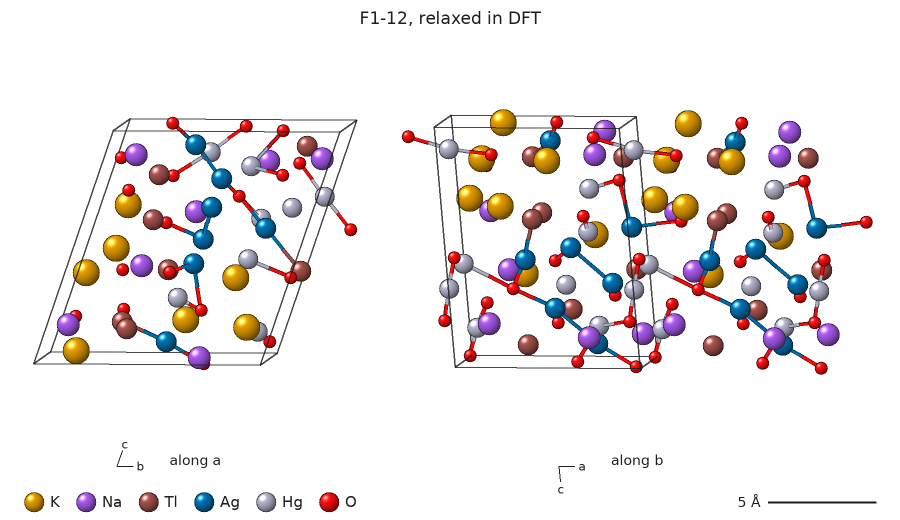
F1-12, relaxed in DFT, seen along a (left) and along b (right), with its conventional cell outlined. The bonds of K, Na and Tl to oxygen are left out.

Volume 18.99 Å³/atom. Energy +5.0 meV/atom above DFT's lowest, where the learned potential had +3.1 above its own lowest of these.
On the final k-mesh, 3×3×2, the largest force is 0.019 eV/Å.
The gap is 1.01 eV, and the smallest direct one 1.09 eV.
The valence top lies at k = (-0.333, 0.333, 0.000) in the calculated cell's axes, and is 45% O p, 17% Ag d, 11% Tl s, 6% Hg s and 6% Tl p. Its inverse masses along x, y and z are 0.54, 0.41 and 0.68 per electron mass.
The conduction bottom lies at k = (0.333, 0.000, 0.500) in the calculated cell's axes, and is 29% O p, 13% Hg p, 12% Tl s, 8% Hg d and 7% Ag d. Its inverse masses along x, y and z are 0.56, 1.18 and 0.31 per electron mass.
The relaxation and the bands in r²SCAN+rVV10 took 20120 s on 16 CPU cores (AMD EPYC), not counting earlier runs of it.
In our DFT code, on that code's own k-mesh, r²SCAN without rVV10 gives a gap of 0.97 eV and the hybrid with 13.2% exact exchange 1.53 eV. That share is 1/ε∞, with ε∞ = 7.55 from r²SCAN's linear response for F1-1, since this one's own ε∞ wasn't calculated. Adding the shift gives 1.58 eV.
The density of states per eV and atom, smeared by 0.1 eV, against the energy in eV from the valence top. An orbital's share counts only what lies in the atoms' spheres. Energies with no states are left out. Columns: total, O p, K d, Ag d, Hg d, Tl s.
-8.0: 0.11 0.02 0.00 0.00 0.07 0.00
-7.8: 0.19 0.03 0.00 0.00 0.11 0.01
-7.6: 0.54 0.05 0.00 0.00 0.35 0.02
-7.4: 1.17 0.05 0.00 0.02 0.86 0.02
-7.2: 1.42 0.04 0.00 0.03 1.08 0.01
-7.0: 1.42 0.03 0.00 0.03 1.12 0.01
-6.8: 1.13 0.02 0.00 0.02 0.89 0.01
-6.6: 0.98 0.02 0.00 0.02 0.75 0.03
-6.4: 0.71 0.02 0.00 0.02 0.50 0.03
-6.2: 0.32 0.03 0.00 0.02 0.12 0.06
-6.0: 0.30 0.03 0.00 0.03 0.05 0.07
-5.8: 0.21 0.02 0.00 0.03 0.03 0.04
-5.6: 0.22 0.03 0.00 0.04 0.03 0.04
-5.4: 0.27 0.03 0.00 0.07 0.03 0.03
-5.2: 0.36 0.03 0.00 0.14 0.04 0.02
-5.0: 0.51 0.05 0.00 0.26 0.03 0.02
-4.8: 0.61 0.07 0.00 0.30 0.03 0.01
-4.6: 0.74 0.08 0.00 0.38 0.04 0.01
-4.4: 0.83 0.08 0.00 0.47 0.04 0.01
-4.2: 0.97 0.08 0.00 0.62 0.03 0.01
-4.0: 0.97 0.08 0.00 0.62 0.03 0.01
-3.8: 0.82 0.07 0.00 0.54 0.02 0.01
-3.6: 0.81 0.08 0.00 0.53 0.02 0.01
-3.4: 0.68 0.09 0.00 0.41 0.01 0.01
-3.2: 0.43 0.11 0.00 0.16 0.01 0.01
-3.0: 0.58 0.25 0.00 0.09 0.01 0.00
-2.8: 0.56 0.25 0.00 0.07 0.01 0.00
-2.6: 0.65 0.29 0.00 0.07 0.01 0.00
-2.4: 0.58 0.27 0.00 0.05 0.01 0.00
-2.2: 0.63 0.31 0.00 0.05 0.02 0.00
-2.0: 0.85 0.44 0.00 0.06 0.02 0.01
-1.8: 0.92 0.50 0.00 0.06 0.03 0.01
-1.6: 1.08 0.61 0.01 0.07 0.03 0.01
-1.4: 1.07 0.62 0.01 0.06 0.03 0.01
-1.2: 0.77 0.45 0.00 0.04 0.02 0.01
-1.0: 0.55 0.29 0.00 0.03 0.02 0.01
-0.8: 0.28 0.12 0.00 0.02 0.01 0.01
-0.6: 0.20 0.08 0.00 0.02 0.01 0.01
-0.4: 0.20 0.08 0.00 0.02 0.00 0.01
-0.2: 0.16 0.06 0.00 0.02 0.00 0.01
0.0: 0.10 0.03 0.00 0.01 0.00 0.01
0.2: 0.01 0.00 0.00 0.00 0.00 0.00
1.0: 0.08 0.01 0.00 0.00 0.00 0.01
1.2: 0.18 0.03 0.00 0.01 0.01 0.01
1.4: 0.22 0.04 0.00 0.01 0.01 0.02
1.6: 0.17 0.03 0.00 0.01 0.01 0.01
1.8: 0.22 0.04 0.00 0.01 0.01 0.01
2.0: 0.27 0.05 0.00 0.01 0.01 0.01
2.2: 0.24 0.04 0.00 0.01 0.01 0.01
2.4: 0.24 0.04 0.00 0.01 0.01 0.01
2.6: 0.24 0.04 0.00 0.01 0.01 0.01
2.8: 0.26 0.04 0.00 0.01 0.01 0.01
3.0: 0.27 0.04 0.01 0.01 0.01 0.01
3.2: 0.28 0.04 0.01 0.01 0.01 0.01
3.4: 0.25 0.03 0.01 0.01 0.01 0.01
3.6: 0.28 0.04 0.01 0.01 0.01 0.01
3.8: 0.27 0.03 0.01 0.01 0.01 0.01
4.0: 0.26 0.03 0.01 0.01 0.01 0.01
4.2: 0.28 0.03 0.01 0.01 0.01 0.01
4.4: 0.31 0.03 0.01 0.01 0.01 0.01
4.6: 0.33 0.03 0.02 0.01 0.01 0.01
4.8: 0.32 0.03 0.02 0.01 0.01 0.01
5.0: 0.33 0.03 0.02 0.01 0.00 0.01
5.2: 0.32 0.03 0.02 0.01 0.00 0.01
5.4: 0.34 0.03 0.03 0.01 0.00 0.01
5.6: 0.34 0.03 0.03 0.01 0.00 0.01
5.8: 0.34 0.03 0.04 0.01 0.00 0.01
6.0: 0.37 0.03 0.04 0.01 0.00 0.01
6.2: 0.42 0.04 0.05 0.01 0.00 0.01
6.4: 0.41 0.03 0.06 0.01 0.00 0.01
6.6: 0.38 0.03 0.06 0.00 0.00 0.01
6.8: 0.42 0.03 0.07 0.00 0.00 0.01
7.0: 0.40 0.03 0.08 0.00 0.00 0.01
7.2: 0.42 0.03 0.08 0.00 0.00 0.01
7.4: 0.42 0.03 0.09 0.00 0.00 0.01

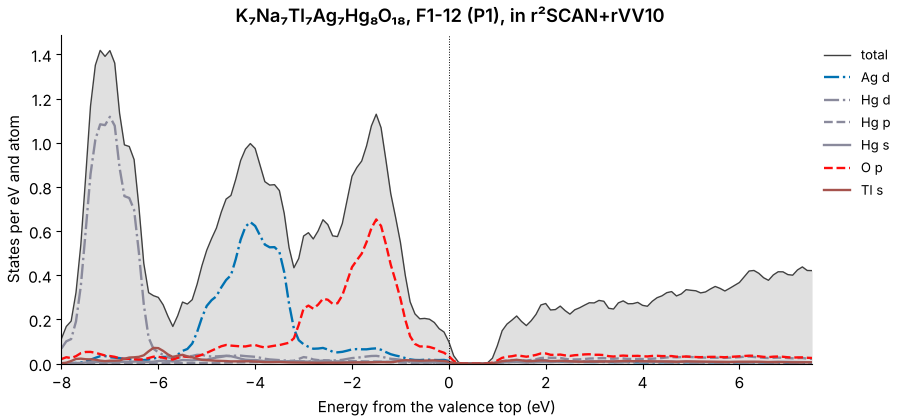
Density of states of F1-12, smeared by 0.1 eV. The gap on the k-mesh is 1.01 eV. The valence top has most weight on O p, and the conduction bottom on O p. No bands along a path were calculated for this cell of 54 atoms.

F1-16, an ordered state, has 54 atoms in the cell that was calculated.
Its relaxation, from the learned potential's structure, with the volume in Å³/atom, the pressure in GPa, the largest force in eV/Å and the energy in meV/atom above the last step's:
18.865 +0.54 0.261 +1.87
18.490 +1.34 0.262 +2.68
18.852 +0.02 0.115 +0.21
18.854 0.00 0.049 +0.08
18.860 -0.01 0.033 0.00
Relaxed:
P1; a 9.106, b 10.922, c 10.929, α 71.1, β 83.1, γ 83.9
K 0.299 0.726 0.336
K 0.199 0.570 0.148
K 0.351 0.143 0.638
K 0.291 0.124 0.001
K 0.721 0.165 0.482
K 0.562 0.887 0.109
K 0.080 0.058 0.323
Na 0.745 0.089 0.164
Na 0.927 0.141 0.906
Na 0.210 0.290 0.379
Na 0.745 0.939 0.849
Na 0.877 0.704 0.023
Na 0.163 0.670 0.831
Na 0.270 0.438 0.631
Tl 0.440 0.296 0.148
Tl 0.966 0.289 0.617
Tl 0.492 0.427 0.378
Tl 0.950 0.362 0.177
Tl 0.407 0.845 0.868
Tl 0.576 0.564 0.576
Tl 0.600 0.233 0.801
Ag 0.760 0.522 0.295
Ag 0.571 0.533 0.096
Ag 0.452 0.480 0.878
Ag 0.366 0.805 0.593
Ag 0.855 0.501 0.686
Ag 0.713 0.364 0.956
Ag 0.008 0.526 0.444
Hg 0.063 0.891 0.060
Hg 0.030 0.972 0.671
Hg 0.437 0.002 0.383
Hg 0.725 0.640 0.828
Hg 0.676 0.854 0.592
Hg 0.859 0.814 0.317
Hg 0.027 0.725 0.580
Hg 0.075 0.396 0.885
O 0.275 0.839 0.089
O 0.129 0.266 0.784
O 0.631 0.731 0.974
O 0.512 0.351 0.597
O 0.897 0.245 0.055
O 0.503 0.037 0.849
O 0.031 0.525 0.987
O 0.086 0.140 0.533
O 0.459 0.230 0.370
O 0.934 0.664 0.248
O 0.805 0.972 0.370
O 0.967 0.812 0.807
O 0.196 0.278 0.178
O 0.346 0.597 0.705
O 0.492 0.091 0.172
O 0.253 0.485 0.403
O 0.849 0.942 0.042
O 0.819 0.140 0.725
K has 2 to 5 O at 2.54–3.10 Å; Na has 3 to 5 O at 2.22–2.65 Å; Tl has 2 or 3 O at 2.16–2.55 Å; Ag has 0 to 2 O at 2.17–2.31 Å; Hg has 1 or 2 O at 1.98–3.33 Å (uncounted ones from 2.58); Tl–Ag contacts of 2.69–2.72 Å; Ag–Ag contacts of 2.67 Å; Ag–Hg contacts of 2.61 Å.
By those neighbours, the K polyhedra share corners, edges and faces with one another and form a three-dimensional network; the Na polyhedra share corners, edges and faces with one another and form chains; the Tl polyhedra share corners with one another and form isolated groups; the Ag polyhedra share corners with one another and form isolated groups; the Hg polyhedra share corners with one another and form isolated groups. All the bonds between cations and anions together form isolated groups and a three-dimensional network.

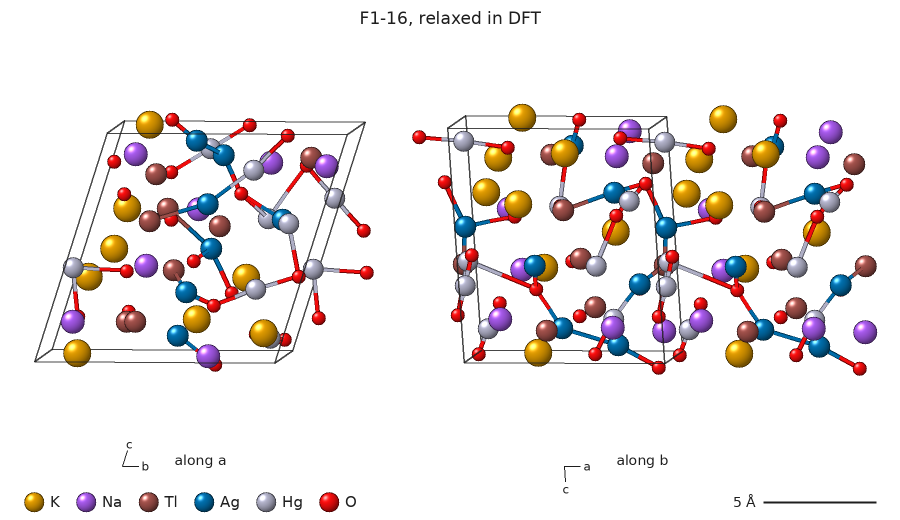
F1-16, relaxed in DFT, seen along a (left) and along b (right), with its conventional cell outlined. The bonds of K, Na and Tl to oxygen are left out.

Volume 18.86 Å³/atom. Energy +4.5 meV/atom above DFT's lowest, where the learned potential had +4.1 above its own lowest of these.
On the final k-mesh, 3×3×3, the largest force is 0.031 eV/Å.
The gap is 1.07 eV, and the smallest direct one 1.08 eV.
The valence top lies at k = (0.333, 0.333, 0.333) in the calculated cell's axes, and is 47% O p, 18% Tl s, 12% Ag d and 9% Tl p. Its inverse masses along x, y and z are 0.79, 0.73 and 0.13 per electron mass.
The conduction bottom lies at k = (-0.333, 0.333, 0.000) in the calculated cell's axes, and is 33% O p, 16% Hg p, 9% Ag d, 9% Tl s and 9% Hg d. Its inverse masses along x, y and z are 0.39, 0.51 and 0.38 per electron mass.
The relaxation and the bands in r²SCAN+rVV10 took 15890 s on 16 CPU cores (Intel(R) Xeon(R) Processor).
In our DFT code, on that code's own k-mesh, r²SCAN without rVV10 gives a gap of 1.01 eV and the hybrid with 13.2% exact exchange 1.60 eV. That share is 1/ε∞, with ε∞ = 7.55 from r²SCAN's linear response for F1-1, since this one's own ε∞ wasn't calculated. Adding the shift gives 1.66 eV.
The density of states per eV and atom, smeared by 0.1 eV, against the energy in eV from the valence top. An orbital's share counts only what lies in the atoms' spheres. Energies with no states are left out. Columns: total, O p, K d, Ag d, Hg d, Tl s.
-8.0: 0.31 0.04 0.00 0.00 0.21 0.00
-7.8: 0.53 0.06 0.00 0.00 0.36 0.01
-7.6: 0.62 0.05 0.00 0.00 0.46 0.01
-7.4: 0.79 0.04 0.00 0.01 0.59 0.01
-7.2: 1.15 0.04 0.00 0.02 0.88 0.01
-7.0: 0.88 0.02 0.00 0.02 0.66 0.02
-6.8: 1.08 0.03 0.00 0.03 0.77 0.05
-6.6: 0.99 0.03 0.00 0.02 0.71 0.04
-6.4: 0.63 0.01 0.00 0.02 0.46 0.03
-6.2: 0.76 0.03 0.00 0.03 0.51 0.06
-6.0: 0.38 0.02 0.00 0.02 0.23 0.04
-5.8: 0.18 0.02 0.00 0.02 0.04 0.04
-5.6: 0.29 0.03 0.00 0.05 0.04 0.05
-5.4: 0.36 0.04 0.00 0.08 0.05 0.04
-5.2: 0.41 0.05 0.00 0.14 0.03 0.03
-5.0: 0.42 0.04 0.00 0.20 0.02 0.01
-4.8: 0.66 0.06 0.00 0.37 0.03 0.01
-4.6: 0.76 0.08 0.00 0.41 0.04 0.01
-4.4: 0.82 0.09 0.00 0.46 0.04 0.01
-4.2: 0.83 0.07 0.00 0.51 0.03 0.01
-4.0: 0.91 0.08 0.00 0.57 0.03 0.01
-3.8: 1.14 0.09 0.00 0.77 0.03 0.01
-3.6: 1.03 0.10 0.00 0.67 0.02 0.01
-3.4: 0.59 0.11 0.00 0.29 0.01 0.01
-3.2: 0.47 0.18 0.00 0.11 0.01 0.01
-3.0: 0.57 0.26 0.00 0.09 0.01 0.00
-2.8: 0.56 0.25 0.00 0.07 0.01 0.00
-2.6: 0.63 0.29 0.00 0.06 0.02 0.00
-2.4: 0.61 0.28 0.00 0.06 0.02 0.00
-2.2: 0.63 0.30 0.00 0.06 0.02 0.00
-2.0: 0.77 0.39 0.00 0.07 0.03 0.00
-1.8: 0.83 0.45 0.00 0.06 0.03 0.01
-1.6: 1.00 0.57 0.01 0.06 0.04 0.01
-1.4: 0.88 0.51 0.01 0.05 0.03 0.01
-1.2: 0.82 0.47 0.00 0.04 0.02 0.01
-1.0: 0.62 0.34 0.00 0.04 0.02 0.01
-0.8: 0.36 0.17 0.00 0.02 0.01 0.02
-0.6: 0.13 0.05 0.00 0.01 0.00 0.01
-0.4: 0.19 0.07 0.00 0.02 0.00 0.01
-0.2: 0.20 0.07 0.00 0.02 0.00 0.02
0.0: 0.10 0.03 0.00 0.01 0.00 0.01
0.2: 0.01 0.00 0.00 0.00 0.00 0.00
1.0: 0.06 0.01 0.00 0.00 0.00 0.00
1.2: 0.15 0.02 0.00 0.01 0.01 0.01
1.4: 0.17 0.03 0.00 0.01 0.01 0.01
1.6: 0.24 0.04 0.00 0.01 0.01 0.01
1.8: 0.24 0.04 0.00 0.01 0.01 0.01
2.0: 0.24 0.04 0.00 0.01 0.01 0.01
2.2: 0.25 0.04 0.00 0.01 0.01 0.01
2.4: 0.27 0.05 0.00 0.01 0.01 0.01
2.6: 0.30 0.05 0.00 0.01 0.01 0.01
2.8: 0.27 0.04 0.00 0.01 0.01 0.01
3.0: 0.25 0.04 0.00 0.01 0.01 0.01
3.2: 0.27 0.04 0.01 0.01 0.01 0.01
3.4: 0.28 0.04 0.01 0.01 0.01 0.01
3.6: 0.28 0.04 0.01 0.01 0.01 0.01
3.8: 0.30 0.04 0.01 0.01 0.01 0.01
4.0: 0.30 0.04 0.01 0.01 0.01 0.01
4.2: 0.31 0.04 0.01 0.01 0.01 0.01
4.4: 0.31 0.04 0.01 0.01 0.01 0.01
4.6: 0.30 0.03 0.01 0.01 0.01 0.01
4.8: 0.32 0.03 0.02 0.01 0.00 0.01
5.0: 0.28 0.03 0.02 0.01 0.00 0.01
5.2: 0.28 0.03 0.02 0.00 0.00 0.01
5.4: 0.34 0.03 0.03 0.01 0.00 0.01
5.6: 0.38 0.03 0.03 0.01 0.00 0.01
5.8: 0.37 0.03 0.04 0.01 0.00 0.01
6.0: 0.37 0.03 0.04 0.01 0.00 0.01
6.2: 0.36 0.03 0.04 0.01 0.00 0.01
6.4: 0.35 0.03 0.05 0.01 0.00 0.01
6.6: 0.38 0.03 0.06 0.01 0.00 0.01
6.8: 0.43 0.03 0.08 0.01 0.00 0.01
7.0: 0.45 0.03 0.08 0.01 0.00 0.01
7.2: 0.43 0.03 0.09 0.01 0.00 0.01
7.4: 0.43 0.03 0.09 0.01 0.00 0.01

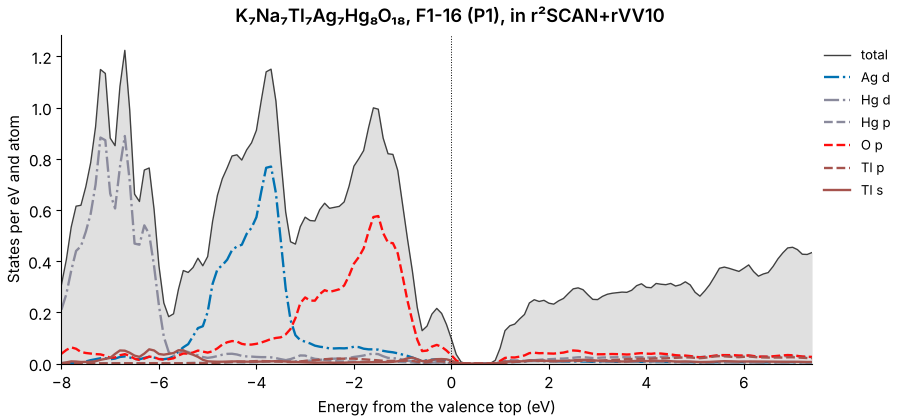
Density of states of F1-16, smeared by 0.1 eV. The gap on the k-mesh is 1.07 eV. The valence top has most weight on O p, and the conduction bottom on O p. No bands along a path were calculated for this cell of 54 atoms.

F1-20, an ordered state, has 54 atoms in the cell that was calculated.
Its relaxation, from the learned potential's structure, with the volume in Å³/atom, the pressure in GPa, the largest force in eV/Å and the energy in meV/atom above the last step's:
19.103 +0.60 0.274 +1.48
19.479 -0.12 0.264 +2.34
19.069 +0.11 0.051 +0.08
19.096 +0.01 0.037 0.00
Relaxed:
P1; a 8.955, b 10.729, c 11.633, α 70.6, β 79.9, γ 80.8
K 0.190 0.548 0.164
K 0.331 0.131 0.642
K 0.297 0.124 0.023
K 0.406 0.839 0.980
K 0.733 0.159 0.485
K 0.643 0.823 0.190
K 0.122 0.041 0.322
Na 0.259 0.701 0.354
Na 0.757 0.089 0.140
Na 0.950 0.129 0.885
Na 0.194 0.289 0.380
Na 0.735 0.945 0.871
Na 0.907 0.714 0.027
Na 0.272 0.440 0.606
Tl 0.447 0.288 0.157
Tl 0.942 0.311 0.609
Tl 0.494 0.417 0.375
Tl 0.943 0.356 0.145
Tl 0.493 0.998 0.378
Tl 0.205 0.693 0.854
Tl 0.575 0.240 0.771
Ag 0.773 0.511 0.285
Ag 0.595 0.509 0.104
Ag 0.502 0.519 0.753
Ag 0.384 0.784 0.549
Ag 0.066 0.700 0.604
Ag 0.822 0.555 0.659
Ag 0.977 0.558 0.430
Hg 0.041 0.891 0.119
Hg 0.010 0.973 0.657
Hg 0.758 0.639 0.853
Hg 0.596 0.857 0.672
Hg 0.864 0.814 0.449
Hg 0.685 0.366 0.919
Hg 0.619 0.584 0.494
Hg 0.071 0.408 0.850
O 0.237 0.868 0.186
O 0.119 0.280 0.749
O 0.664 0.707 0.011
O 0.511 0.330 0.582
O 0.882 0.260 0.010
O 0.485 0.054 0.839
O 0.041 0.527 0.961
O 0.060 0.141 0.524
O 0.450 0.212 0.375
O 0.929 0.659 0.237
O 0.755 0.993 0.347
O 0.963 0.805 0.792
O 0.194 0.279 0.184
O 0.277 0.617 0.685
O 0.501 0.076 0.175
O 0.248 0.483 0.398
O 0.860 0.940 0.029
O 0.815 0.145 0.729
K has 3 to 5 O at 2.47–3.01 Å; Na has 2 to 5 O at 2.18–2.63 Å; Tl has 3 O at 2.12–2.44 Å; Ag has 0 to 2 O at 2.15–2.44 Å; Hg has 0 to 2 O at 1.98–2.84 Å (uncounted ones from 2.58); Tl–Ag contacts of 2.68–2.75 Å; Ag–Ag contacts of 2.75 Å.
By those neighbours, the K polyhedra share corners and edges with one another and form a three-dimensional network; the Na polyhedra share corners, edges and faces with one another and form isolated groups; the Tl polyhedra share corners and edges with one another and form isolated groups; the Ag polyhedra share corners with one another and form isolated groups; the Hg polyhedra share corners with one another and form isolated groups. All the bonds between cations and anions together form isolated groups and a three-dimensional network.

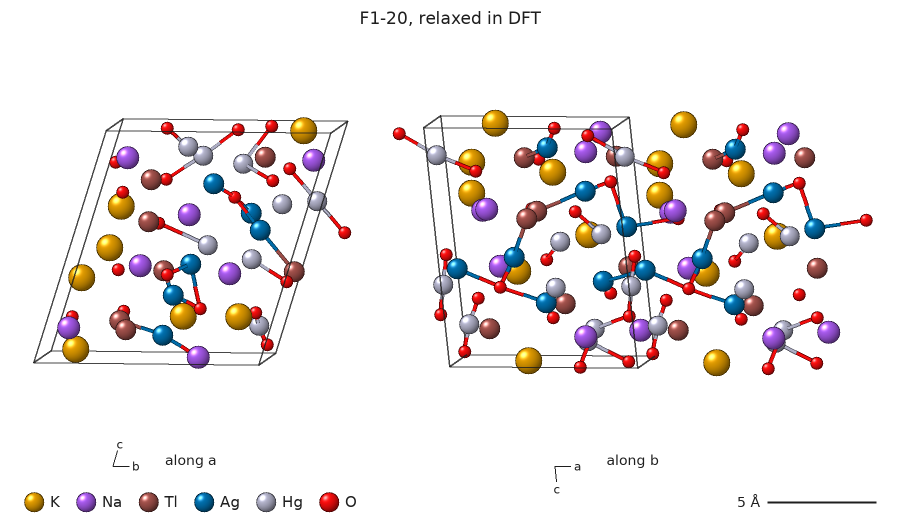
F1-20, relaxed in DFT, seen along a (left) and along b (right), with its conventional cell outlined. The bonds of K, Na and Tl to oxygen are left out.

Volume 19.10 Å³/atom. Energy +9.4 meV/atom above DFT's lowest, where the learned potential had +5.0 above its own lowest of these.
On the final k-mesh, 3×3×2, the largest force is 0.042 eV/Å.
The gap is 0.89 eV, and the smallest direct one 1.01 eV.
The valence top lies at k = (-0.333, 0.333, 0.000) in the calculated cell's axes, and is 42% O p, 18% Ag d, 14% Tl s, 8% Hg s and 5% Tl p. Its inverse masses along x, y and z are 0.71, 0.08 and 0.30 per electron mass.
The conduction bottom lies at k = (0.000, 0.000, 0.500) in the calculated cell's axes, and is 34% O p, 12% Hg p, 10% Hg s, 9% Tl s and 6% Tl p. Its inverse masses along x, y and z are 0.76, 0.78 and 1.17 per electron mass.
The relaxation and the bands in r²SCAN+rVV10 took 9922 s on 16 CPU cores (AMD EPYC).
In our DFT code, on that code's own k-mesh, r²SCAN without rVV10 gives a gap of 0.85 eV and the hybrid with 13.2% exact exchange 1.40 eV. That share is 1/ε∞, with ε∞ = 7.55 from r²SCAN's linear response for F1-1, since this one's own ε∞ wasn't calculated. Adding the shift gives 1.44 eV.
The density of states per eV and atom, smeared by 0.1 eV, against the energy in eV from the valence top. An orbital's share counts only what lies in the atoms' spheres. Energies with no states are left out. Columns: total, O p, K d, Ag d, Hg d, Tl s.
-8.0: 0.13 0.02 0.00 0.00 0.07 0.00
-7.8: 0.22 0.02 0.00 0.00 0.14 0.01
-7.6: 0.59 0.04 0.00 0.01 0.40 0.02
-7.4: 1.23 0.08 0.00 0.03 0.86 0.03
-7.2: 1.54 0.05 0.00 0.04 1.15 0.02
-7.0: 1.35 0.03 0.00 0.03 1.06 0.01
-6.8: 1.16 0.02 0.00 0.02 0.93 0.01
-6.6: 0.80 0.01 0.00 0.02 0.62 0.02
-6.4: 0.62 0.02 0.00 0.01 0.41 0.03
-6.2: 0.28 0.02 0.00 0.01 0.14 0.03
-6.0: 0.36 0.04 0.00 0.03 0.08 0.08
-5.8: 0.32 0.04 0.00 0.05 0.06 0.06
-5.6: 0.27 0.04 0.00 0.06 0.03 0.04
-5.4: 0.34 0.04 0.00 0.08 0.04 0.04
-5.2: 0.36 0.04 0.00 0.13 0.03 0.02
-5.0: 0.44 0.04 0.00 0.19 0.03 0.01
-4.8: 0.54 0.05 0.00 0.27 0.03 0.01
-4.6: 0.64 0.06 0.00 0.35 0.03 0.01
-4.4: 0.91 0.08 0.00 0.55 0.03 0.01
-4.2: 1.02 0.08 0.00 0.66 0.04 0.01
-4.0: 1.06 0.07 0.00 0.72 0.03 0.01
-3.8: 0.94 0.07 0.00 0.63 0.03 0.01
-3.6: 0.82 0.09 0.00 0.52 0.02 0.01
-3.4: 0.59 0.10 0.00 0.32 0.01 0.01
-3.2: 0.40 0.13 0.00 0.12 0.01 0.00
-3.0: 0.43 0.17 0.00 0.07 0.01 0.00
-2.8: 0.55 0.24 0.00 0.06 0.01 0.00
-2.6: 0.62 0.28 0.00 0.06 0.01 0.00
-2.4: 0.66 0.31 0.00 0.05 0.02 0.00
-2.2: 0.71 0.35 0.00 0.06 0.02 0.00
-2.0: 0.84 0.44 0.00 0.05 0.03 0.00
-1.8: 0.92 0.50 0.00 0.05 0.03 0.00
-1.6: 0.90 0.52 0.01 0.04 0.03 0.01
-1.4: 0.89 0.53 0.01 0.03 0.03 0.01
-1.2: 0.91 0.53 0.01 0.04 0.03 0.01
-1.0: 0.61 0.34 0.00 0.04 0.01 0.01
-0.8: 0.32 0.15 0.00 0.03 0.01 0.01
-0.6: 0.26 0.11 0.00 0.02 0.01 0.01
-0.4: 0.15 0.06 0.00 0.01 0.00 0.01
-0.2: 0.15 0.05 0.00 0.02 0.00 0.01
0.0: 0.11 0.04 0.00 0.01 0.00 0.01
0.2: 0.01 0.00 0.00 0.00 0.00 0.00
0.8: 0.02 0.00 0.00 0.00 0.00 0.00
1.0: 0.14 0.03 0.00 0.01 0.00 0.01
1.2: 0.13 0.02 0.00 0.01 0.00 0.01
1.4: 0.19 0.03 0.00 0.01 0.01 0.01
1.6: 0.21 0.04 0.00 0.01 0.01 0.01
1.8: 0.24 0.04 0.00 0.01 0.01 0.01
2.0: 0.19 0.03 0.00 0.01 0.01 0.01
2.2: 0.24 0.04 0.00 0.01 0.01 0.01
2.4: 0.27 0.04 0.00 0.01 0.01 0.01
2.6: 0.24 0.04 0.00 0.01 0.01 0.01
2.8: 0.28 0.04 0.00 0.01 0.01 0.01
3.0: 0.32 0.05 0.01 0.01 0.01 0.02
3.2: 0.24 0.03 0.00 0.01 0.01 0.01
3.4: 0.23 0.03 0.00 0.01 0.01 0.01
3.6: 0.32 0.04 0.01 0.01 0.01 0.01
3.8: 0.27 0.03 0.01 0.01 0.01 0.01
4.0: 0.21 0.03 0.01 0.00 0.00 0.01
4.2: 0.25 0.03 0.01 0.01 0.00 0.01
4.4: 0.28 0.03 0.01 0.01 0.00 0.01
4.6: 0.33 0.04 0.01 0.01 0.01 0.01
4.8: 0.28 0.03 0.01 0.01 0.00 0.01
5.0: 0.31 0.03 0.02 0.01 0.01 0.01
5.2: 0.33 0.03 0.02 0.01 0.01 0.01
5.4: 0.34 0.03 0.02 0.01 0.01 0.01
5.6: 0.37 0.03 0.03 0.01 0.01 0.01
5.8: 0.39 0.04 0.03 0.01 0.01 0.01
6.0: 0.38 0.03 0.04 0.01 0.00 0.01
6.2: 0.32 0.03 0.04 0.00 0.00 0.01
6.4: 0.40 0.03 0.05 0.01 0.00 0.01
6.6: 0.40 0.03 0.06 0.01 0.00 0.01
6.8: 0.44 0.03 0.07 0.01 0.00 0.01
7.0: 0.42 0.03 0.07 0.01 0.00 0.01
7.2: 0.45 0.03 0.08 0.01 0.00 0.01
7.4: 0.46 0.03 0.09 0.01 0.00 0.01

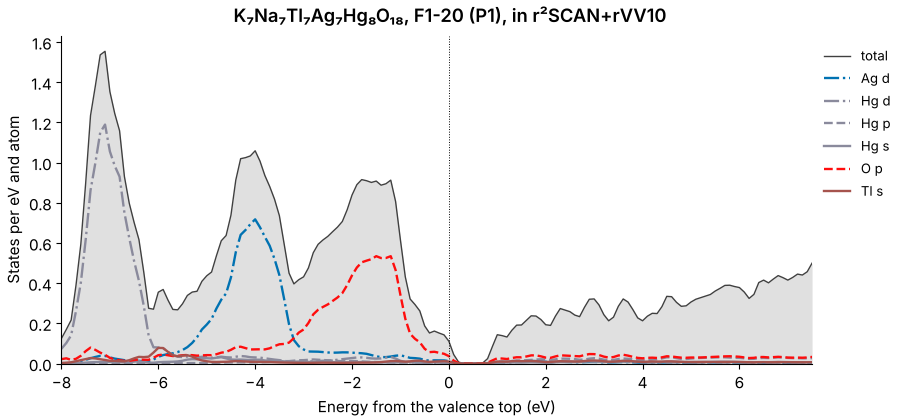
Density of states of F1-20, smeared by 0.1 eV. The gap on the k-mesh is 0.89 eV. The valence top has most weight on O p, and the conduction bottom on O p. No bands along a path were calculated for this cell of 54 atoms.

F1-334, an ordering of polymorph F1, has 54 atoms in the cell that was calculated.
Relaxed:
P1; a 9.117, b 10.863, c 11.273, α 72.0, β 78.5, γ 82.4
K 0.648 0.343 0.854
K 0.716 0.993 0.850
K 0.612 0.089 0.148
K 0.257 0.512 0.867
K 0.441 0.887 0.109
K 0.875 0.710 0.930
K 0.123 0.957 0.298
Na 0.749 0.692 0.297
Na 0.818 0.809 0.481
Na 0.252 0.850 0.909
Na 0.065 0.109 0.860
Na 0.785 0.605 0.713
Na 0.229 0.166 0.056
Na 0.755 0.379 0.545
Tl 0.546 0.829 0.704
Tl 0.070 0.403 0.701
Tl 0.500 0.577 0.597
Tl 0.052 0.846 0.630
Tl 0.523 0.608 0.996
Tl 0.789 0.117 0.360
Tl 0.394 0.165 0.796
Ag 0.211 0.649 0.547
Ag 0.411 0.862 0.497
Ag 0.632 0.445 0.202
Ag 0.359 0.137 0.384
Ag 0.193 0.345 0.450
Ag 0.307 0.039 0.647
Ag 0.993 0.549 0.468
Hg 0.941 0.921 0.085
Hg 0.942 0.353 0.021
Hg 0.472 0.277 0.504
Hg 0.339 0.358 0.170
Hg 0.127 0.673 0.183
Hg 0.982 0.376 0.302
Hg 0.384 0.572 0.337
Hg 0.965 0.150 0.604
O 0.741 0.856 0.105
O 0.900 0.248 0.733
O 0.393 0.978 0.309
O 0.525 0.352 0.654
O 0.084 0.947 0.764
O 0.485 0.145 0.963
O 0.996 0.049 0.480
O 0.917 0.488 0.858
O 0.534 0.593 0.798
O 0.988 0.742 0.317
O 0.249 0.631 0.031
O 0.986 0.224 0.182
O 0.799 0.818 0.693
O 0.713 0.328 0.370
O 0.512 0.817 0.907
O 0.740 0.602 0.517
O 0.149 0.975 0.048
O 0.175 0.288 0.859
K has 3 to 5 O at 2.46–3.26 Å (uncounted ones from 3.17); Na has 3 or 4 O at 2.20–2.50 Å; Tl has 3 O at 2.14–2.50 Å; Ag has 0 to 2 O at 2.11–2.35 Å; Hg has 0 to 2 O at 1.98–2.99 Å (uncounted ones from 2.65); Tl–Ag contacts of 2.72–2.75 Å; Ag–Ag contacts of 2.71 Å.
By those neighbours, the K polyhedra share corners, edges and faces with one another and form chains; the Na polyhedra share corners and edges with one another and form isolated groups; the Tl polyhedra share corners and edges with one another and form isolated groups; the Ag polyhedra share corners with one another and form isolated groups; the Hg polyhedra share corners with one another and form isolated groups. All the bonds between cations and anions together form isolated groups and a three-dimensional network.
Volume 19.21 Å³/atom. Energy +17.0 meV/atom above DFT's lowest, where the learned potential had +18.4 above its own lowest of these.
On the final k-mesh, 3×3×2, the largest force is 0.043 eV/Å.
The gap is 0.84 eV, and the smallest direct one 0.86 eV.
The valence top lies at k = (0.000, 0.333, 0.500) in the calculated cell's axes, and is 48% O p, 16% Tl s, 10% Ag d, 8% Tl p and 4% Hg s. Its inverse masses along x, y and z are -0.08, 0.75 and 0.44 per electron mass.
The conduction bottom lies at k = (0.000, 0.000, 0.500) in the calculated cell's axes, and is 30% O p, 14% Hg p, 14% Ag d, 10% Tl s and 6% Ag s. Its inverse masses along x, y and z are 1.63, 0.51 and 1.88 per electron mass.
The relaxation and the bands in r²SCAN+rVV10 took 15691 s on 16 CPU cores (AMD EPYC), not counting earlier runs of it.
In our DFT code, on that code's own k-mesh, r²SCAN without rVV10 gives a gap of 0.81 eV and the hybrid with 13.2% exact exchange 1.38 eV. That share is 1/ε∞, with ε∞ = 7.55 from r²SCAN's linear response for F1-1, since this one's own ε∞ wasn't calculated. Adding the shift gives 1.40 eV.

F1-38, an ordering of polymorph F1, has 54 atoms in the cell that was calculated.
Its relaxation, from the learned potential's structure, with the volume in Å³/atom, the pressure in GPa, the largest force in eV/Å and the energy in meV/atom above the last step's:
19.052 +1.37 2.196 +41.85
18.673 +2.10 2.199 +42.20
19.040 +1.21 1.889 +32.35
19.025 +0.95 1.449 +24.53
19.060 +0.79 1.188 +18.92
19.077 +0.56 0.895 +15.17
19.124 +0.24 0.623 +11.60
19.177 +0.13 0.399 +9.29
19.222 -0.01 0.343 +9.69
19.230 -0.12 0.243 +8.57
19.219 -0.12 0.290 +8.34
19.110 +0.15 0.440 +8.97
19.119 +0.06 0.448 +8.69
19.219 -0.11 0.291 +8.34
18.837 +0.60 0.298 +8.90
19.087 +0.11 0.115 +7.49
19.020 +0.15 0.149 +6.96
18.972 +0.17 0.270 +6.16
18.933 +0.20 0.310 +5.32
18.936 +0.14 0.577 +4.95
18.957 +0.02 0.356 +3.35
19.019 -0.14 0.345 +2.08
19.057 -0.35 0.509 +2.49
18.943 -0.16 0.293 +0.91
18.943 -0.16 0.292 +0.92
18.566 +0.60 0.294 +1.44
18.866 +0.01 0.083 +0.07
18.853 +0.09 0.048 +0.02
18.868 +0.04 0.021 0.00
Relaxed:
P1; a 9.041, b 10.851, c 11.142, α 71.1, β 80.6, γ 84.4
K 0.723 0.631 0.278
K 0.816 0.829 0.435
K 0.661 0.347 0.849
K 0.714 0.978 0.880
K 0.263 0.530 0.849
K 0.423 0.879 0.124
K 0.766 0.126 0.373
Na 0.235 0.842 0.913
Na 0.075 0.102 0.856
Na 0.798 0.609 0.707
Na 0.925 0.656 0.918
Na 0.246 0.156 0.062
Na 0.123 0.985 0.308
Na 0.756 0.367 0.559
Tl 0.562 0.838 0.704
Tl 0.066 0.395 0.707
Tl 0.509 0.590 0.578
Tl 0.055 0.824 0.648
Tl 0.591 0.132 0.141
Tl 0.574 0.611 0.976
Tl 0.403 0.183 0.784
Ag 0.224 0.676 0.506
Ag 0.420 0.874 0.480
Ag 0.488 0.301 0.488
Ag 0.615 0.392 0.183
Ag 0.185 0.322 0.489
Ag 0.331 0.046 0.636
Ag 0.000 0.538 0.460
Hg 0.929 0.948 0.116
Hg 0.958 0.333 0.031
Hg 0.352 0.161 0.374
Hg 0.290 0.400 0.147
Hg 0.107 0.687 0.182
Hg 0.982 0.364 0.314
Hg 0.367 0.543 0.324
Hg 0.953 0.121 0.606
O 0.714 0.913 0.182
O 0.894 0.226 0.730
O 0.375 0.012 0.283
O 0.517 0.373 0.653
O 0.118 0.956 0.745
O 0.499 0.131 0.970
O 0.982 0.006 0.491
O 0.917 0.468 0.863
O 0.543 0.607 0.780
O 0.079 0.754 0.336
O 0.122 0.642 0.020
O 0.008 0.206 0.197
O 0.803 0.797 0.753
O 0.712 0.364 0.358
O 0.489 0.812 0.914
O 0.757 0.591 0.518
O 0.145 0.972 0.052
O 0.187 0.283 0.864
K has 3 to 5 O at 2.53–3.21 Å (uncounted ones from 3.23); Na has 3 or 4 O at 2.24–2.53 Å; Tl has 2 or 3 O at 2.17–2.49 Å; Ag has 0 to 2 O at 2.19–2.41 Å; Hg has 0 to 2 O at 1.98–3.33 Å (uncounted ones from 2.50); Ag–Ag contacts of 2.71–2.73 Å; Tl–Ag contacts of 2.73 Å.
By those neighbours, the K polyhedra share corners, edges and faces with one another and form chains; the Na polyhedra share corners and edges with one another and form chains; the Tl polyhedra share corners and edges with one another and form isolated groups; the Ag polyhedra share corners with one another and form isolated groups; the Hg polyhedra share corners with one another and form isolated groups. All the bonds between cations and anions together form isolated groups and a three-dimensional network.

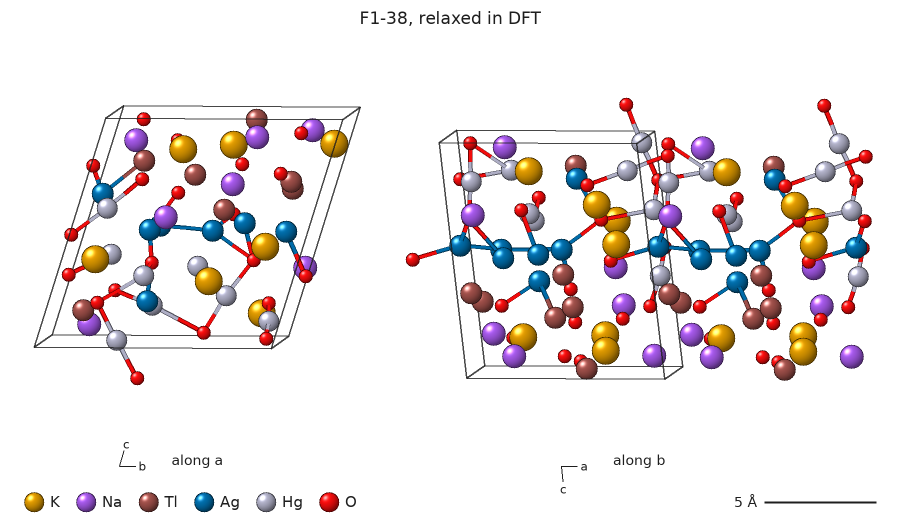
F1-38, relaxed in DFT, seen along a (left) and along b (right), with its conventional cell outlined. The bonds of K, Na and Tl to oxygen are left out.

Volume 18.87 Å³/atom. Energy +7.6 meV/atom above DFT's lowest, where the learned potential had +6.6 above its own lowest of these.
On the final k-mesh, 3×3×3, the largest force is 0.023 eV/Å.
The gap is 1.06 eV, and the smallest direct one 1.08 eV.
The valence top lies at k = (-0.333, -0.333, 0.333) in the calculated cell's axes, and is 45% O p, 16% Tl s, 12% Ag d, 9% Tl p and 5% Hg s. Its inverse masses along x, y and z are 0.20, 0.77 and 0.50 per electron mass.
The conduction bottom lies at k = (-0.333, 0.000, 0.333) in the calculated cell's axes, and is 29% O p, 16% Hg p, 10% Tl s, 10% Ag d and 6% Ag s. Its inverse masses along x, y and z are -0.16, 0.87 and 0.41 per electron mass.
The relaxation and the bands in r²SCAN+rVV10 took 14567 s on 16 CPU cores (Intel(R) Xeon(R) Processor), not counting earlier runs of it.
In our DFT code, on that code's own k-mesh, r²SCAN without rVV10 gives a gap of 1.00 eV and the hybrid with 13.2% exact exchange 1.58 eV. That share is 1/ε∞, with ε∞ = 7.55 from r²SCAN's linear response for F1-1, since this one's own ε∞ wasn't calculated. Adding the shift gives 1.64 eV.
The density of states per eV and atom, smeared by 0.1 eV, against the energy in eV from the valence top. An orbital's share counts only what lies in the atoms' spheres. Energies with no states are left out. Columns: total, O p, K d, Hg d, Tl s, Ag d.
-8.0: 0.24 0.02 0.00 0.17 0.00 0.00
-7.8: 0.71 0.07 0.00 0.49 0.01 0.01
-7.6: 1.14 0.07 0.00 0.84 0.01 0.02
-7.4: 1.22 0.04 0.00 0.93 0.01 0.02
-7.2: 0.99 0.02 0.00 0.79 0.01 0.01
-7.0: 1.00 0.01 0.00 0.80 0.01 0.02
-6.8: 0.90 0.02 0.00 0.67 0.03 0.02
-6.6: 0.80 0.02 0.00 0.55 0.04 0.02
-6.4: 0.67 0.02 0.00 0.46 0.04 0.02
-6.2: 0.37 0.03 0.00 0.15 0.07 0.02
-6.0: 0.22 0.02 0.00 0.03 0.06 0.02
-5.8: 0.26 0.02 0.00 0.03 0.06 0.03
-5.6: 0.31 0.03 0.00 0.04 0.06 0.05
-5.4: 0.29 0.03 0.00 0.03 0.03 0.07
-5.2: 0.28 0.03 0.00 0.02 0.01 0.09
-5.0: 0.46 0.04 0.00 0.03 0.01 0.22
-4.8: 0.49 0.03 0.00 0.02 0.01 0.28
-4.6: 0.70 0.07 0.00 0.03 0.01 0.39
-4.4: 0.89 0.10 0.00 0.03 0.01 0.52
-4.2: 0.98 0.09 0.00 0.03 0.01 0.62
-4.0: 1.08 0.09 0.00 0.03 0.01 0.72
-3.8: 0.93 0.08 0.00 0.02 0.01 0.61
-3.6: 0.89 0.10 0.00 0.02 0.01 0.55
-3.4: 0.69 0.14 0.00 0.02 0.01 0.34
-3.2: 0.53 0.20 0.00 0.01 0.01 0.12
-3.0: 0.58 0.26 0.00 0.01 0.00 0.08
-2.8: 0.64 0.29 0.00 0.01 0.00 0.07
-2.6: 0.64 0.30 0.00 0.01 0.00 0.06
-2.4: 0.63 0.30 0.00 0.02 0.00 0.06
-2.2: 0.71 0.35 0.00 0.02 0.00 0.06
-2.0: 0.73 0.38 0.00 0.02 0.01 0.06
-1.8: 0.89 0.49 0.01 0.03 0.01 0.05
-1.6: 1.05 0.61 0.01 0.04 0.01 0.05
-1.4: 0.97 0.56 0.01 0.03 0.01 0.06
-1.2: 0.74 0.41 0.00 0.02 0.01 0.06
-1.0: 0.40 0.19 0.00 0.01 0.01 0.04
-0.8: 0.27 0.12 0.00 0.01 0.02 0.03
-0.6: 0.20 0.07 0.00 0.00 0.01 0.02
-0.4: 0.19 0.07 0.00 0.00 0.02 0.02
-0.2: 0.13 0.04 0.00 0.00 0.01 0.01
0.0: 0.10 0.03 0.00 0.00 0.01 0.01
0.2: 0.01 0.00 0.00 0.00 0.00 0.00
1.0: 0.07 0.01 0.00 0.00 0.00 0.00
1.2: 0.20 0.03 0.00 0.01 0.01 0.01
1.4: 0.23 0.04 0.00 0.01 0.01 0.01
1.6: 0.19 0.03 0.00 0.01 0.01 0.01
1.8: 0.28 0.04 0.00 0.01 0.01 0.01
2.0: 0.29 0.05 0.00 0.01 0.01 0.01
2.2: 0.22 0.04 0.00 0.01 0.01 0.01
2.4: 0.24 0.04 0.00 0.01 0.01 0.01
2.6: 0.29 0.05 0.00 0.01 0.01 0.01
2.8: 0.27 0.04 0.01 0.01 0.01 0.01
3.0: 0.25 0.04 0.00 0.01 0.01 0.01
3.2: 0.23 0.03 0.01 0.01 0.01 0.01
3.4: 0.28 0.04 0.01 0.01 0.01 0.01
3.6: 0.33 0.04 0.01 0.01 0.01 0.01
3.8: 0.31 0.04 0.01 0.01 0.01 0.01
4.0: 0.28 0.04 0.01 0.01 0.01 0.01
4.2: 0.31 0.04 0.01 0.01 0.01 0.01
4.4: 0.25 0.03 0.01 0.00 0.01 0.00
4.6: 0.29 0.03 0.02 0.00 0.01 0.01
4.8: 0.31 0.03 0.02 0.01 0.01 0.01
5.0: 0.30 0.03 0.02 0.00 0.01 0.01
5.2: 0.31 0.03 0.02 0.00 0.01 0.01
5.4: 0.35 0.03 0.03 0.01 0.01 0.01
5.6: 0.32 0.03 0.03 0.00 0.01 0.01
5.8: 0.38 0.03 0.04 0.01 0.01 0.01
6.0: 0.34 0.03 0.04 0.00 0.01 0.01
6.2: 0.36 0.03 0.05 0.00 0.01 0.01
6.4: 0.40 0.03 0.06 0.00 0.01 0.01
6.6: 0.43 0.03 0.07 0.00 0.01 0.01
6.8: 0.43 0.03 0.07 0.00 0.01 0.01
7.0: 0.45 0.03 0.08 0.00 0.01 0.01
7.2: 0.42 0.03 0.08 0.00 0.01 0.00
7.4: 0.44 0.03 0.09 0.00 0.01 0.01

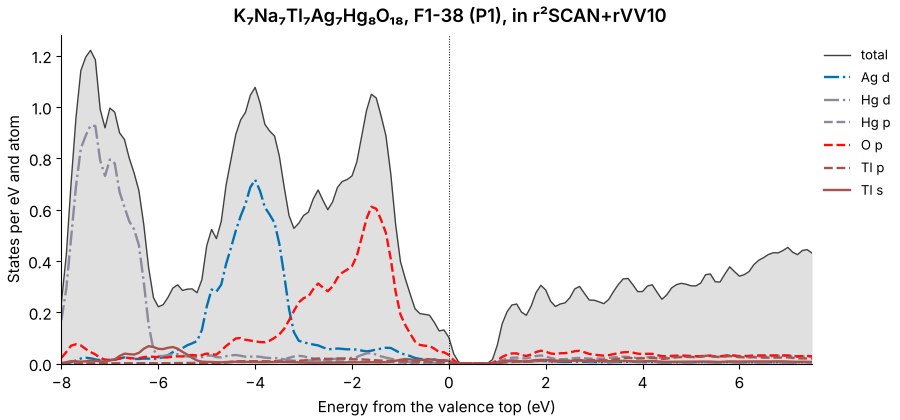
Density of states of F1-38, smeared by 0.1 eV. The gap on the k-mesh is 1.06 eV. The valence top has most weight on O p, and the conduction bottom on O p. No bands along a path were calculated for this cell of 54 atoms.

F1-7, an ordering of polymorph F1, has 54 atoms in the cell that was calculated.
Its relaxation, from the learned potential's structure, with the volume in Å³/atom, the pressure in GPa, the largest force in eV/Å and the energy in meV/atom above the last step's:
19.039 +0.54 0.290 +1.55
19.422 -0.16 0.286 +2.43
19.045 +0.18 0.107 +0.18
19.062 +0.02 0.071 +0.06
19.068 -0.03 0.025 0.00
Relaxed:
P1; a 8.985, b 11.010, c 11.142, α 71.5, β 81.1, γ 83.2
K 0.724 0.635 0.279
K 0.795 0.840 0.420
K 0.660 0.345 0.857
K 0.707 0.971 0.884
K 0.268 0.520 0.852
K 0.425 0.877 0.123
K 0.120 0.982 0.309
Na 0.231 0.841 0.909
Na 0.072 0.107 0.853
Na 0.796 0.612 0.704
Na 0.927 0.657 0.918
Na 0.247 0.158 0.058
Na 0.803 0.163 0.341
Na 0.753 0.377 0.558
Tl 0.557 0.837 0.707
Tl 0.065 0.396 0.706
Tl 0.503 0.589 0.582
Tl 0.034 0.836 0.642
Tl 0.614 0.110 0.149
Tl 0.570 0.613 0.976
Tl 0.407 0.183 0.786
Ag 0.210 0.678 0.514
Ag 0.412 0.865 0.492
Ag 0.495 0.292 0.496
Ag 0.627 0.416 0.186
Ag 0.189 0.310 0.495
Ag 0.317 0.048 0.640
Ag 0.002 0.535 0.464
Hg 0.937 0.932 0.101
Hg 0.961 0.345 0.027
Hg 0.374 0.153 0.379
Hg 0.314 0.386 0.154
Hg 0.110 0.674 0.178
Hg 0.991 0.373 0.312
Hg 0.364 0.537 0.339
Hg 0.923 0.129 0.608
O 0.724 0.889 0.155
O 0.892 0.236 0.730
O 0.404 0.000 0.292
O 0.514 0.374 0.657
O 0.105 0.961 0.742
O 0.501 0.134 0.978
O 0.925 0.017 0.495
O 0.917 0.474 0.859
O 0.542 0.606 0.782
O 0.068 0.737 0.335
O 0.134 0.638 0.012
O 0.014 0.223 0.193
O 0.798 0.794 0.759
O 0.714 0.352 0.365
O 0.485 0.811 0.916
O 0.750 0.596 0.516
O 0.150 0.974 0.046
O 0.186 0.282 0.864
K has 3 to 5 O at 2.56–2.99 Å; Na has 3 or 4 O at 2.23–2.54 Å; Tl has 2 or 3 O at 2.15–2.50 Å; Ag has 0 to 2 O at 2.13–2.40 Å; Hg has 0 to 2 O at 1.97–3.31 Å (uncounted ones from 2.58); Ag–Ag contacts of 2.74 Å; Tl–Ag contacts of 2.70 Å.
By those neighbours, the K polyhedra share corners, edges and faces with one another and form chains; the Na polyhedra share corners and edges with one another and form sheets; the Tl polyhedra share corners and edges with one another and form isolated groups; the Ag polyhedra share corners with one another and form isolated groups; the Hg polyhedra share corners with one another and form isolated groups. All the bonds between cations and anions together form isolated groups and a three-dimensional network.

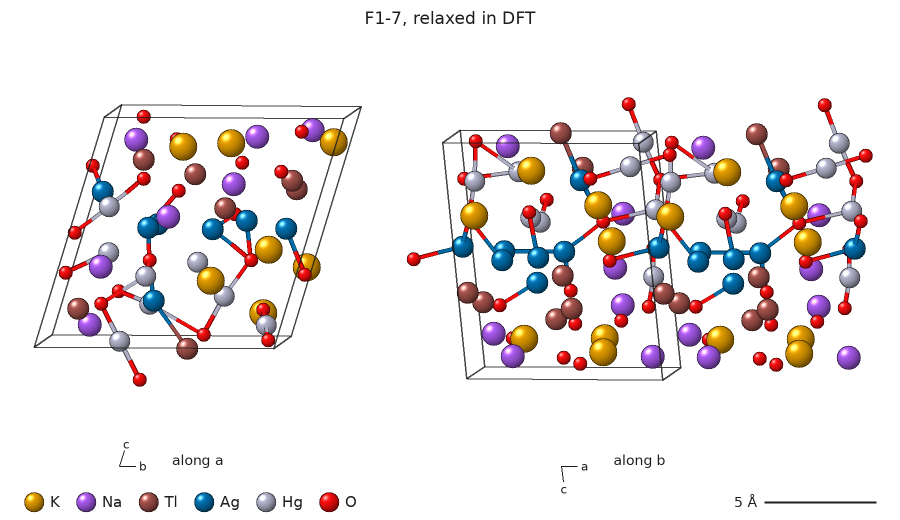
F1-7, relaxed in DFT, seen along a (left) and along b (right), with its conventional cell outlined. The bonds of K, Na and Tl to oxygen are left out.

Volume 19.07 Å³/atom. Energy +4.1 meV/atom above DFT's lowest, where the learned potential had +2.5 above its own lowest of these.
On the final k-mesh, 3×3×2, the largest force is 0.038 eV/Å.
The gap is 1.11 eV, and direct to within 0.005 eV.
The valence top lies at k = (0.000, 0.333, 0.000) in the calculated cell's axes, and is 50% O p, 15% Ag d, 12% Tl s, 6% Tl p and 5% Hg s. Its inverse masses along x, y and z are 0.72, 0.21 and 0.15 per electron mass.
The conduction bottom lies at k = (0.000, 0.333, 0.500) in the calculated cell's axes, and is 25% O p, 15% Hg p, 13% Ag d, 10% Tl s and 9% Ag s. Its inverse masses along x, y and z are 2.79, 0.26 and 1.01 per electron mass.
The relaxation and the bands in r²SCAN+rVV10 took 28400 s on 16 CPU cores (AMD EPYC).
In our DFT code, on that code's own k-mesh, r²SCAN without rVV10 gives a gap of 1.07 eV and the hybrid with 13.2% exact exchange 1.67 eV. That share is 1/ε∞, with ε∞ = 7.55 from r²SCAN's linear response for F1-1, since this one's own ε∞ wasn't calculated. Adding the shift gives 1.71 eV.
The density of states per eV and atom, smeared by 0.1 eV, against the energy in eV from the valence top. An orbital's share counts only what lies in the atoms' spheres. Energies with no states are left out. Columns: total, O p, K d, Ag d, Hg d, Tl s.
-8.0: 0.20 0.02 0.00 0.00 0.14 0.00
-7.8: 0.57 0.06 0.00 0.00 0.40 0.01
-7.6: 0.95 0.07 0.00 0.01 0.70 0.01
-7.4: 1.10 0.05 0.00 0.02 0.82 0.01
-7.2: 1.13 0.03 0.00 0.01 0.89 0.01
-7.0: 0.87 0.01 0.00 0.01 0.69 0.01
-6.8: 1.13 0.02 0.00 0.02 0.89 0.02
-6.6: 0.91 0.02 0.00 0.02 0.66 0.03
-6.4: 0.73 0.02 0.00 0.02 0.51 0.04
-6.2: 0.39 0.03 0.00 0.02 0.17 0.06
-6.0: 0.25 0.03 0.00 0.02 0.03 0.07
-5.8: 0.25 0.02 0.00 0.03 0.03 0.06
-5.6: 0.28 0.03 0.00 0.05 0.03 0.06
-5.4: 0.26 0.03 0.00 0.06 0.03 0.04
-5.2: 0.29 0.04 0.00 0.08 0.02 0.02
-5.0: 0.29 0.03 0.00 0.13 0.02 0.01
-4.8: 0.57 0.04 0.00 0.31 0.03 0.01
-4.6: 0.65 0.07 0.00 0.35 0.03 0.01
-4.4: 0.86 0.09 0.00 0.51 0.03 0.01
-4.2: 0.99 0.09 0.00 0.62 0.03 0.01
-4.0: 1.07 0.08 0.00 0.72 0.03 0.01
-3.8: 0.93 0.08 0.00 0.61 0.02 0.01
-3.6: 0.90 0.09 0.00 0.58 0.02 0.01
-3.4: 0.75 0.12 0.00 0.41 0.02 0.01
-3.2: 0.54 0.18 0.00 0.17 0.01 0.01
-3.0: 0.59 0.26 0.00 0.08 0.01 0.00
-2.8: 0.56 0.25 0.00 0.07 0.01 0.00
-2.6: 0.66 0.30 0.00 0.07 0.01 0.00
-2.4: 0.61 0.29 0.00 0.06 0.02 0.00
-2.2: 0.69 0.34 0.00 0.06 0.02 0.00
-2.0: 0.72 0.37 0.00 0.05 0.02 0.00
-1.8: 0.84 0.45 0.00 0.06 0.03 0.01
-1.6: 1.03 0.59 0.01 0.05 0.04 0.01
-1.4: 0.99 0.58 0.01 0.05 0.03 0.00
-1.2: 0.88 0.50 0.00 0.07 0.02 0.01
-1.0: 0.53 0.26 0.00 0.05 0.01 0.01
-0.8: 0.30 0.13 0.00 0.03 0.01 0.02
-0.6: 0.22 0.08 0.00 0.02 0.00 0.02
-0.4: 0.17 0.06 0.00 0.02 0.00 0.01
-0.2: 0.14 0.05 0.00 0.01 0.00 0.01
0.0: 0.12 0.04 0.00 0.01 0.00 0.01
0.2: 0.01 0.00 0.00 0.00 0.00 0.00
1.0: 0.02 0.00 0.00 0.00 0.00 0.00
1.2: 0.18 0.03 0.00 0.01 0.01 0.01
1.4: 0.22 0.04 0.00 0.01 0.01 0.01
1.6: 0.22 0.04 0.00 0.01 0.01 0.01
1.8: 0.23 0.04 0.00 0.01 0.01 0.01
2.0: 0.29 0.05 0.00 0.01 0.01 0.01
2.2: 0.25 0.04 0.00 0.01 0.01 0.01
2.4: 0.23 0.04 0.00 0.01 0.01 0.01
2.6: 0.25 0.04 0.00 0.01 0.01 0.01
2.8: 0.30 0.05 0.00 0.01 0.01 0.01
3.0: 0.28 0.04 0.00 0.01 0.01 0.01
3.2: 0.24 0.03 0.01 0.01 0.01 0.01
3.4: 0.26 0.04 0.01 0.01 0.01 0.01
3.6: 0.33 0.04 0.01 0.01 0.01 0.01
3.8: 0.31 0.04 0.01 0.01 0.01 0.01
4.0: 0.28 0.04 0.01 0.01 0.01 0.01
4.2: 0.32 0.04 0.01 0.01 0.01 0.01
4.4: 0.25 0.03 0.01 0.00 0.01 0.01
4.6: 0.26 0.03 0.01 0.00 0.00 0.01
4.8: 0.32 0.03 0.02 0.01 0.01 0.01
5.0: 0.31 0.03 0.02 0.01 0.00 0.01
5.2: 0.32 0.03 0.02 0.01 0.01 0.01
5.4: 0.35 0.03 0.02 0.01 0.01 0.01
5.6: 0.36 0.03 0.03 0.01 0.01 0.01
5.8: 0.35 0.03 0.03 0.01 0.01 0.01
6.0: 0.32 0.03 0.03 0.01 0.00 0.01
6.2: 0.33 0.03 0.04 0.01 0.00 0.01
6.4: 0.36 0.03 0.05 0.01 0.00 0.01
6.6: 0.40 0.03 0.06 0.01 0.00 0.01
6.8: 0.43 0.03 0.07 0.01 0.00 0.01
7.0: 0.47 0.03 0.08 0.01 0.01 0.01
7.2: 0.46 0.03 0.09 0.01 0.00 0.01
7.4: 0.51 0.03 0.10 0.01 0.01 0.01

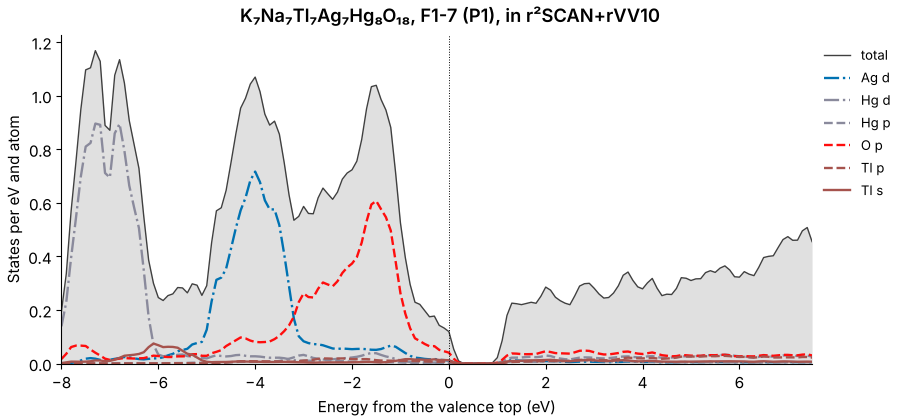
Density of states of F1-7, smeared by 0.1 eV. The gap on the k-mesh is 1.11 eV. The valence top has most weight on O p, and the conduction bottom on O p. No bands along a path were calculated for this cell of 54 atoms.
